# Inelastic neutron scattering: Mn5Co3F26, polymorph S55

The nominal charges in Mn5Co3F26 are Mn +4, Co +2 and F -1.

The phonons here are calculated in the learned interatomic potential that was used for the structure search.

A neutron that creates a phonon loses that phonon's energy, so the scattering at each momentum transfer Q maps the spectrum. For one mode of angular frequency ω and eigenvector e, the strength is |Σ b·exp(−Q·U·Q/2)·(Q·e)/√m|²·(n + 1)·ħ/(2ω). Σ runs over the primitive cell's N atoms, b is the natural element's coherent scattering length in pymatgen's table, U the atom's mean square displacement, m its mass and n the mode's occupation. The dynamical matrix is taken at Q with the atoms' positions in its phases, so e already holds the phase factor through which the atoms interfere. S(Q, E) is the sum of the strengths in an energy bin, averaged over the directions of Q, and divided by N and by the bin's width. Modes under 0.1 THz are left out.

## Polymorph S55

The phonons are the learned potential's, from a supercell of 408 atoms. In each of 40 shells of Q, 0.25 1/Å thick, 100 vectors were drawn at random. The table gives S(Q, E) in thousandths of fm² per meV and atom, averaged over ranges of Q in 1/Å. Empty rows are skipped. Below the optical modes the scattering comes from few of the vectors, and is the least sure. Warming fills the low modes, but its thermal factor also weakens every one-phonon line, so the warm spectrum can lie under the cold one at high energies.

| Energy (meV) | 20 K, Q 0 to 2 | 20 K, Q 2 to 4 | 20 K, Q 4 to 6 | 20 K, Q 6 to 8 | 20 K, Q 8 to 10 | 300 K, Q 2 to 10 |
| --- | --- | --- | --- | --- | --- | --- |
| 0.0 to 2.5 | 0.1 | 6.7 | 19.3 | 27.9 | 105.9 | 264.0 |
| 2.5 to 5.0 | 0.2 | 6.6 | 22.2 | 40.7 | 67.6 | 132.4 |
| 5.0 to 7.4 | 0.8 | 21.7 | 53.4 | 90.5 | 135.0 | 192.9 |
| 7.4 to 9.9 | 0.9 | 24.4 | 49.2 | 83.6 | 117.9 | 144.0 |
| 9.9 to 12.4 | 1.1 | 30.9 | 66.6 | 126.8 | 173.0 | 167.3 |
| 12.4 to 14.9 | 1.2 | 34.4 | 81.0 | 134.0 | 191.5 | 161.5 |
| 14.9 to 17.3 | 1.3 | 32.5 | 75.3 | 128.0 | 178.6 | 135.3 |
| 17.3 to 19.8 | 1.8 | 30.2 | 73.3 | 124.6 | 183.3 | 116.6 |
| 19.8 to 22.3 | 1.6 | 20.5 | 47.5 | 81.6 | 114.2 | 69.6 |
| 22.3 to 24.8 | 1.9 | 21.0 | 49.9 | 88.0 | 128.5 | 73.7 |
| 24.8 to 27.2 | 1.9 | 18.5 | 46.1 | 82.8 | 114.2 | 62.5 |
| 27.2 to 29.7 | 2.2 | 17.2 | 43.2 | 78.3 | 107.7 | 55.9 |
| 29.7 to 32.2 | 2.9 | 16.5 | 43.4 | 74.7 | 106.7 | 52.4 |
| 32.2 to 34.7 | 2.5 | 12.2 | 34.5 | 59.0 | 86.7 | 40.6 |
| 34.7 to 37.1 | 3.2 | 13.2 | 35.8 | 61.1 | 89.1 | 40.1 |
| 37.1 to 39.6 | 2.7 | 10.7 | 27.3 | 49.8 | 74.9 | 31.8 |
| 39.6 to 42.1 | 2.7 | 10.2 | 27.7 | 50.5 | 75.7 | 32.5 |
| 42.1 to 44.6 | 1.9 | 7.5 | 19.8 | 38.5 | 54.8 | 23.5 |
| 44.6 to 47.0 | 1.6 | 7.3 | 19.5 | 33.6 | 51.0 | 21.4 |
| 47.0 to 49.5 | 1.4 | 5.3 | 14.7 | 22.7 | 39.2 | 15.9 |
| 49.5 to 52.0 | 0.4 | 2.3 | 6.3 | 9.8 | 16.4 | 6.9 |
| 52.0 to 54.5 | 0.3 | 1.9 | 5.0 | 9.5 | 12.8 | 5.5 |
| 54.5 to 56.9 | 0.3 | 2.0 | 5.4 | 8.9 | 13.6 | 5.5 |
| 56.9 to 59.4 | 0.5 | 2.6 | 6.6 | 13.0 | 18.6 | 7.3 |
| 59.4 to 61.9 | 0.3 | 2.9 | 7.4 | 12.8 | 20.1 | 7.5 |
| 61.9 to 64.4 | 0.4 | 5.2 | 13.7 | 24.1 | 36.0 | 14.7 |
| 64.4 to 66.9 | 0.3 | 2.4 | 6.8 | 12.4 | 18.0 | 7.4 |
| 66.9 to 69.3 | 0.2 | 2.1 | 5.4 | 10.7 | 14.3 | 6.1 |
| 69.3 to 71.8 | 0.9 | 4.7 | 12.3 | 22.3 | 33.0 | 13.2 |
| 71.8 to 74.3 | 0.8 | 3.8 | 9.8 | 18.9 | 26.6 | 10.6 |
| 74.3 to 76.8 | 0.8 | 3.5 | 9.1 | 16.9 | 25.1 | 9.7 |
| 76.8 to 79.2 | 0.6 | 2.4 | 6.6 | 12.4 | 18.3 | 7.2 |
| 79.2 to 81.7 | 0.2 | 0.8 | 2.4 | 5.2 | 6.5 | 2.8 |
| 81.7 to 84.2 | 0.0 | 0.1 | 0.4 | 0.8 | 1.0 | 0.4 |
| 89.1 to 91.6 | 0.3 | 2.0 | 5.2 | 9.6 | 13.7 | 4.4 |
| 91.6 to 94.1 | 0.2 | 1.5 | 4.1 | 7.1 | 10.9 | 3.5 |
| 94.1 to 96.6 | 0.1 | 0.4 | 1.1 | 1.7 | 2.2 | 0.8 |

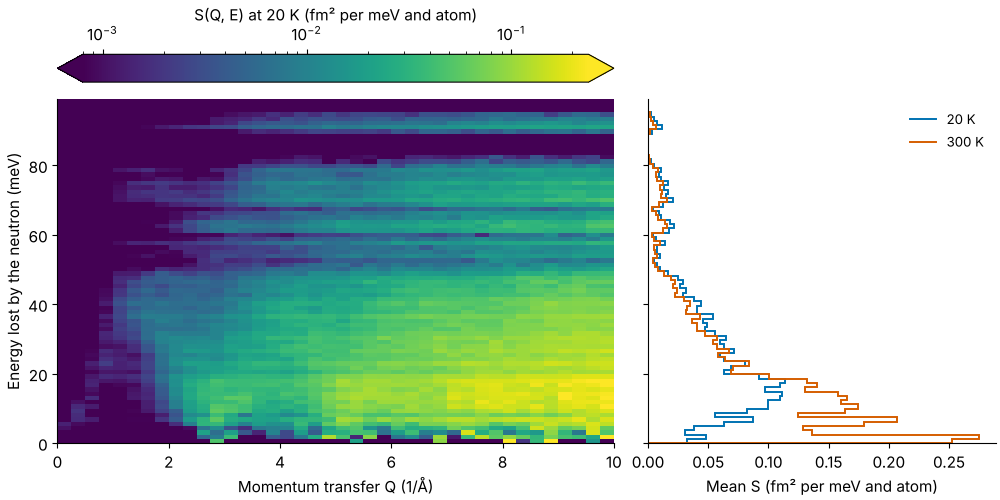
The coherent one-phonon scattering by a powder of S55 at 20 K (left, on a logarithmic scale), and its mean over Q from 2 to 10 1/Å at two temperatures (right). The speckle comes from sampling 100 vectors in each shell of Q.

These are the peaks of the mean spectrum at 20 K. A peak is a bin, 1.24 meV wide, that stands over three combined standard errors above the dip between it and any higher one. The search starts after the first bin that lies wholly above 0.1 THz, and at most the ten highest are listed.

| Energy (meV) | THz | S (fm² per meV and atom) | Standard error of S over ten batches of directions |
| --- | --- | --- | --- |
| 6.8 | 1.65 | 0.0873 | ±0.0029 |
| 14.2 | 3.44 | 0.1111 | ±0.0029 |
| 18.0 | 4.34 | 0.1136 | ±0.0019 |
| 22.9 | 5.54 | 0.0807 | ±0.0014 |
| 26.6 | 6.44 | 0.0712 | ±0.0012 |
| 30.3 | 7.33 | 0.0649 | ±0.0008 |
| 36.5 | 8.83 | 0.0540 | ±0.0010 |
| 40.2 | 9.73 | 0.0439 | ±0.0007 |
| 46.4 | 11.23 | 0.0293 | ±0.0005 |
| 62.5 | 15.12 | 0.0213 | ±0.0004 |

## Limits

As a test, six supercells were drawn from the harmonic phonons' own distribution of displacements, with zero-point motion. This is the rms force that the harmonic constants miss in them, as a share of the whole, at the first of 100, 300 and 600 K where it passes 40%. A large share need not shift an element's mean frequency much.

| T (K) | All atoms of S55 | F | Mn | Co |
| --- | --- | --- | --- | --- |
| 600 | 36% | 37% | 32% | 43% |

The bars cover the sampling alone. Incoherent scattering, absorption, scattering by several phonons and the modes' widths are left out, as is which Q and E an instrument can reach. For Co in S55 43% of the rms force isn't harmonic at 600 K, so that element's motion is rough from there. No separate long-range electric term is added to the phonons, so the splitting of longitudinal from transverse optical modes is missing at Γ and rough near it. The potential has no spins, and magnetic scattering is left out.
